# Raman spectra of a single crystal: Rb3Li2Tl2Ag2Sb9O27, polymorph F1

The nominal charges in Rb3Li2Tl2Ag2Sb9O27 are Rb +1, Li +1, Tl +1, Ag +1, Sb +5 and O -2.

## Ordering F1-1 (P1)

It stands for 78% of the polymorph at 300 K. Its modes are its own, so what follows isn't averaged with other orderings.

The modes are from r²SCAN+rVV10, and the response to a field from r²SCAN, in our DFT code.

A single crystal shows a mode's Raman tensor entry by entry. With the laser polarised along i and the analyser along j, a line's area goes as the square of the entry ij, summed over a degenerate mode's partners, times (ν₀ − ν)⁴ (n + 1)/ν, as in a powder. The tensors are those calculated for the Raman spectrum, in the Cartesian axes of the relaxed cell, and are printed in its log.

The largest area is that of the mode at 609 cm⁻¹ (A) in the geometry yy, where the squared entry is 39.6234 Å⁴/amu. With that as 100, at 532 nm and 300 K, the areas are:

| cm⁻¹ | Symmetry | xx | yy | zz | yz | xz | xy |
| --- | --- | --- | --- | --- | --- | --- | --- |
| 34.8 | A | 0.6 | 0.1 | 13.3 | 0.1 | 0.1 | 0.0 |
| 34.9 | A | 4.9 | 3.5 | 0.1 | 0.4 | 0.0 | 0.0 |
| 47.3 | A | 8.4 | 4.8 | 13.5 | 1.3 | 0.0 | 0.5 |
| 51.0 | A | 0.4 | 0.2 | 1.7 | 0.7 | 0.0 | 1.0 |
| 57.3 | A | 0.2 | 0.9 | 0.0 | 1.6 | 0.2 | 0.3 |
| 58.8 | A | 0.0 | 5.5 | 0.5 | 0.0 | 0.1 | 0.1 |
| 62.6 | A | 3.5 | 0.4 | 0.3 | 0.2 | 1.6 | 0.0 |
| 64.7 | A | 0.8 | 0.4 | 1.7 | 2.1 | 2.0 | 0.4 |
| 67.4 | A | 0.1 | 0.6 | 0.0 | 0.0 | 0.0 | 0.2 |
| 70.9 | A | 0.2 | 1.1 | 0.0 | 1.5 | 0.1 | 0.0 |
| 75.1 | A | 1.1 | 1.7 | 0.0 | 0.0 | 0.0 | 0.5 |
| 77.1 | A | 0.1 | 1.5 | 0.0 | 0.0 | 0.5 | 0.1 |
| 82.7 | A | 2.9 | 0.0 | 0.2 | 0.0 | 0.0 | 0.0 |
| 87.7 | A | 0.1 | 0.2 | 0.0 | 0.2 | 0.1 | 0.0 |
| 92.1 | A | 0.6 | 0.9 | 0.0 | 0.0 | 0.0 | 0.1 |
| 94.4 | A | 0.0 | 0.1 | 0.9 | 0.0 | 0.2 | 0.0 |
| 96.6 | A | 0.0 | 0.3 | 0.0 | 0.1 | 0.0 | 0.0 |
| 98.9 | A | 1.2 | 2.0 | 1.2 | 0.4 | 0.0 | 0.0 |
| 101.9 | A | 0.0 | 0.0 | 0.0 | 0.0 | 0.0 | 0.0 |
| 103.0 | A | 0.0 | 0.6 | 0.1 | 0.2 | 0.1 | 0.1 |
| 104.3 | A | 2.5 | 0.1 | 0.2 | 0.0 | 0.2 | 0.0 |
| 113.1 | A | 1.2 | 0.0 | 0.3 | 1.0 | 0.0 | 0.4 |
| 122.8 | A | 0.5 | 0.6 | 0.0 | 0.8 | 0.0 | 0.8 |
| 125.9 | A | 4.9 | 2.1 | 1.2 | 0.3 | 0.0 | 0.2 |
| 129.3 | A | 0.0 | 0.5 | 0.1 | 0.0 | 0.0 | 0.0 |
| 134.7 | A | 1.3 | 0.1 | 0.0 | 0.1 | 0.0 | 0.1 |
| 137.1 | A | 0.4 | 1.1 | 0.0 | 0.2 | 0.0 | 0.0 |
| 138.9 | A | 1.0 | 1.4 | 0.0 | 0.0 | 0.0 | 0.3 |
| 141.0 | A | 0.3 | 0.2 | 0.5 | 0.0 | 0.0 | 0.2 |
| 141.8 | A | 0.1 | 0.0 | 0.1 | 0.2 | 0.1 | 0.0 |
| 143.0 | A | 0.2 | 0.1 | 1.1 | 0.0 | 0.0 | 0.1 |
| 149.7 | A | 2.6 | 1.8 | 3.5 | 0.3 | 0.1 | 1.3 |
| 152.5 | A | 0.3 | 0.2 | 0.2 | 0.3 | 0.0 | 0.2 |
| 160.1 | A | 0.4 | 1.9 | 0.0 | 0.2 | 0.1 | 0.3 |
| 182.7 | A | 0.0 | 0.0 | 0.1 | 0.0 | 0.1 | 0.1 |
| 187.6 | A | 0.1 | 0.4 | 2.6 | 0.0 | 0.2 | 0.0 |
| 192.7 | A | 4.6 | 2.6 | 1.5 | 0.2 | 0.2 | 0.1 |
| 193.3 | A | 7.9 | 2.6 | 0.7 | 0.0 | 0.0 | 0.3 |
| 198.8 | A | 5.2 | 3.1 | 6.9 | 0.0 | 0.0 | 0.1 |
| 200.4 | A | 10.3 | 5.3 | 11.6 | 0.0 | 0.1 | 0.3 |
| 208.0 | A | 7.8 | 6.0 | 5.8 | 0.0 | 0.1 | 0.4 |
| 210.5 | A | 0.2 | 0.0 | 0.0 | 0.2 | 0.2 | 0.0 |
| 214.0 | A | 1.5 | 2.2 | 0.1 | 0.5 | 0.1 | 0.0 |
| 221.4 | A | 0.4 | 1.9 | 2.3 | 0.1 | 0.0 | 0.0 |
| 232.3 | A | 0.4 | 0.0 | 1.0 | 0.2 | 0.1 | 0.1 |
| 237.2 | A | 2.7 | 0.7 | 0.5 | 0.0 | 0.0 | 0.2 |
| 238.7 | A | 0.9 | 0.2 | 0.4 | 0.0 | 0.0 | 0.0 |
| 244.0 | A | 0.9 | 0.0 | 1.7 | 0.0 | 0.0 | 0.3 |
| 248.7 | A | 2.6 | 0.8 | 0.3 | 0.0 | 0.0 | 0.2 |
| 250.4 | A | 0.1 | 0.4 | 0.3 | 1.1 | 0.2 | 0.0 |
| 260.8 | A | 4.3 | 0.7 | 0.5 | 0.0 | 0.0 | 0.0 |
| 273.1 | A | 0.0 | 0.1 | 3.6 | 0.3 | 0.0 | 0.1 |
| 279.3 | A | 0.5 | 0.9 | 0.1 | 0.0 | 0.0 | 1.1 |
| 288.1 | A | 0.2 | 0.0 | 0.0 | 0.2 | 0.0 | 1.1 |
| 289.7 | A | 0.0 | 0.1 | 0.3 | 0.8 | 0.0 | 0.5 |
| 294.6 | A | 7.1 | 0.9 | 4.2 | 2.3 | 0.0 | 1.4 |
| 299.1 | A | 0.8 | 0.1 | 0.0 | 0.0 | 0.2 | 0.0 |
| 300.8 | A | 1.6 | 0.1 | 0.2 | 0.3 | 0.3 | 0.0 |
| 304.8 | A | 0.2 | 1.2 | 0.6 | 1.0 | 0.0 | 0.5 |
| 311.8 | A | 5.9 | 1.2 | 1.4 | 3.1 | 0.0 | 2.5 |
| 315.5 | A | 4.6 | 0.1 | 0.2 | 0.4 | 0.1 | 0.6 |
| 318.6 | A | 5.1 | 1.4 | 0.4 | 1.4 | 0.1 | 1.8 |
| 320.7 | A | 4.7 | 2.4 | 0.7 | 2.8 | 0.2 | 2.4 |
| 325.1 | A | 0.7 | 0.0 | 0.2 | 1.0 | 0.2 | 2.5 |
| 328.9 | A | 1.5 | 2.0 | 0.0 | 1.0 | 0.3 | 0.8 |
| 340.3 | A | 0.5 | 0.0 | 0.0 | 0.1 | 0.0 | 0.1 |
| 342.0 | A | 0.0 | 0.6 | 0.0 | 0.9 | 0.1 | 1.0 |
| 344.5 | A | 1.6 | 0.3 | 0.0 | 0.4 | 0.1 | 0.0 |
| 352.5 | A | 0.2 | 0.0 | 0.1 | 0.1 | 0.0 | 0.0 |
| 354.1 | A | 1.4 | 0.3 | 0.0 | 0.4 | 0.0 | 0.1 |
| 357.2 | A | 0.2 | 0.0 | 0.0 | 0.0 | 0.3 | 0.0 |
| 361.5 | A | 2.3 | 0.6 | 0.3 | 0.3 | 0.0 | 0.5 |
| 364.1 | A | 0.5 | 0.9 | 0.1 | 0.0 | 0.0 | 0.0 |
| 365.5 | A | 1.6 | 0.0 | 0.9 | 0.1 | 0.1 | 0.0 |
| 394.7 | A | 1.8 | 1.3 | 6.5 | 0.0 | 0.2 | 0.0 |
| 398.5 | A | 5.6 | 7.6 | 8.8 | 0.1 | 0.1 | 0.0 |
| 404.5 | A | 10.6 | 7.2 | 6.9 | 0.0 | 0.2 | 0.0 |
| 406.0 | A | 0.0 | 0.0 | 0.1 | 0.0 | 0.1 | 0.2 |
| 411.5 | A | 0.4 | 0.6 | 1.1 | 0.1 | 0.4 | 0.3 |
| 422.8 | A | 0.3 | 0.2 | 0.2 | 0.1 | 0.0 | 0.1 |
| 431.7 | A | 0.4 | 0.6 | 0.3 | 0.1 | 0.1 | 0.0 |
| 432.5 | A | 1.4 | 0.2 | 0.0 | 0.0 | 0.3 | 0.2 |
| 443.4 | A | 0.1 | 0.2 | 0.1 | 0.0 | 0.1 | 0.1 |
| 444.9 | A | 2.1 | 0.0 | 0.8 | 0.0 | 0.0 | 0.1 |
| 451.9 | A | 0.4 | 0.9 | 0.8 | 0.0 | 0.0 | 0.2 |
| 460.9 | A | 0.1 | 0.2 | 0.1 | 0.0 | 0.0 | 0.1 |
| 469.5 | A | 0.0 | 0.1 | 0.1 | 0.3 | 0.0 | 0.1 |
| 472.0 | A | 1.1 | 0.1 | 0.2 | 0.0 | 0.0 | 0.6 |
| 474.2 | A | 1.3 | 0.8 | 0.0 | 0.2 | 0.0 | 0.0 |
| 479.8 | A | 0.0 | 0.4 | 0.0 | 0.4 | 0.1 | 0.0 |
| 483.3 | A | 0.4 | 2.4 | 1.5 | 0.1 | 0.0 | 0.4 |
| 489.6 | A | 2.9 | 0.6 | 0.0 | 0.1 | 0.0 | 0.1 |
| 491.7 | A | 0.0 | 1.2 | 1.5 | 0.3 | 0.1 | 0.2 |
| 493.4 | A | 0.7 | 2.5 | 1.0 | 0.0 | 0.0 | 0.3 |
| 502.0 | A | 1.8 | 0.1 | 0.1 | 0.0 | 0.0 | 0.0 |
| 505.2 | A | 0.2 | 1.1 | 1.4 | 0.2 | 0.0 | 0.0 |
| 506.0 | A | 1.1 | 0.0 | 0.8 | 0.1 | 0.0 | 0.1 |
| 513.7 | A | 0.1 | 0.0 | 0.3 | 0.3 | 0.0 | 0.0 |
| 515.7 | A | 0.0 | 0.2 | 0.6 | 0.0 | 0.0 | 0.1 |
| 518.6 | A | 1.1 | 0.0 | 0.3 | 0.0 | 0.0 | 0.1 |
| 525.8 | A | 3.5 | 0.9 | 4.4 | 0.0 | 0.0 | 1.0 |
| 533.4 | A | 0.0 | 0.4 | 0.3 | 0.2 | 0.0 | 0.1 |
| 534.3 | A | 2.2 | 0.5 | 0.7 | 0.1 | 0.0 | 0.0 |
| 541.6 | A | 4.0 | 0.0 | 0.0 | 0.5 | 0.0 | 0.2 |
| 543.6 | A | 0.0 | 0.4 | 0.3 | 0.6 | 0.1 | 0.0 |
| 550.1 | A | 5.6 | 0.0 | 0.0 | 0.6 | 0.0 | 1.3 |
| 551.4 | A | 0.3 | 0.1 | 1.3 | 0.3 | 0.0 | 0.1 |
| 558.8 | A | 0.0 | 0.0 | 0.0 | 0.1 | 0.0 | 0.1 |
| 559.8 | A | 5.4 | 18.6 | 11.4 | 0.3 | 0.1 | 0.1 |
| 570.2 | A | 0.3 | 0.1 | 0.4 | 0.0 | 0.3 | 0.0 |
| 571.8 | A | 0.6 | 5.0 | 6.5 | 0.1 | 0.0 | 0.0 |
| 575.4 | A | 0.4 | 0.5 | 0.2 | 1.1 | 0.0 | 0.4 |
| 582.2 | A | 5.5 | 0.5 | 1.8 | 0.4 | 0.0 | 0.8 |
| 588.8 | A | 0.8 | 3.9 | 0.0 | 0.4 | 0.0 | 1.0 |
| 589.1 | A | 6.3 | 3.1 | 4.2 | 0.0 | 0.1 | 0.0 |
| 593.8 | A | 1.1 | 0.0 | 1.0 | 0.6 | 0.1 | 0.4 |
| 596.4 | A | 13.2 | 2.5 | 1.2 | 0.3 | 0.0 | 0.4 |
| 599.1 | A | 1.4 | 1.4 | 0.2 | 0.2 | 0.0 | 0.0 |
| 603.9 | A | 29.8 | 18.8 | 8.6 | 0.1 | 0.0 | 0.0 |
| 609.0 | A | 97.1 | 100.0 | 57.9 | 0.5 | 0.0 | 0.2 |
| 614.7 | A | 4.0 | 3.4 | 1.2 | 0.0 | 0.0 | 0.1 |
| 621.3 | A | 5.6 | 2.0 | 0.1 | 0.1 | 0.3 | 0.0 |
| 626.0 | A | 58.5 | 62.4 | 57.1 | 0.2 | 0.3 | 0.2 |
| 712.1 | A | 0.5 | 0.0 | 0.7 | 0.0 | 0.0 | 0.0 |
| 725.5 | A | 0.1 | 0.0 | 0.0 | 0.1 | 0.0 | 0.1 |
| 735.9 | A | 0.0 | 0.2 | 0.0 | 0.0 | 0.0 | 0.0 |
| 751.4 | A | 0.4 | 0.0 | 1.5 | 0.0 | 0.1 | 0.3 |
| 759.4 | A | 0.1 | 0.0 | 0.0 | 0.2 | 0.0 | 0.1 |
| 784.8 | A | 0.1 | 0.6 | 0.0 | 0.5 | 0.0 | 0.5 |
| 791.0 | A | 0.1 | 0.4 | 0.2 | 0.0 | 0.0 | 0.0 |
| 820.3 | A | 0.8 | 0.5 | 0.4 | 0.1 | 0.0 | 0.1 |
| 851.5 | A | 0.0 | 0.2 | 0.0 | 0.1 | 0.0 | 0.1 |

The polar modes' values are for transverse waves, and a geometry that makes a longitudinal or an oblique wave would shift them.

The Raman tensors are static ones, which hold for a laser well below the crystal's electronic transitions. On its k-mesh, r²SCAN+rVV10 gives 1.66 eV for both the gap and the smallest direct gap. The r²SCAN run for the field gives a gap of 1.69 eV on its own mesh. The laser's 2.33 eV is above every gap calculated here, so the crystal is likely to absorb the light and scatter it resonantly.

These gaps are only a guide to where absorption starts, since semilocal functionals tend to make gaps too small, a k-mesh can miss the band edges, and excitons are left out. The modes' frequencies and symmetries don't depend on the laser, but the strengths are those of scattering far from resonance, and a spectrum measured with this laser may have different ones.

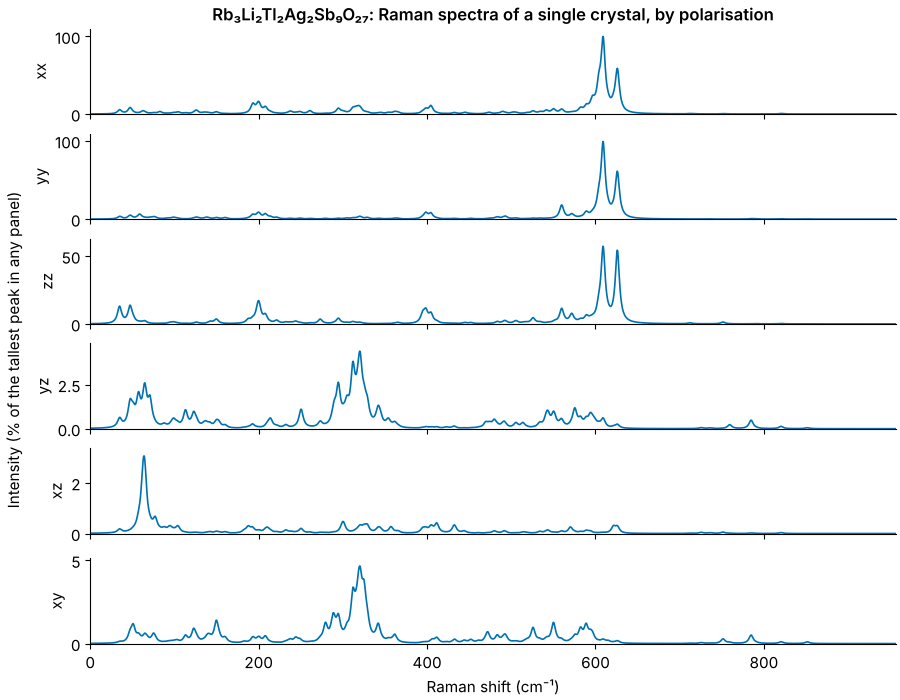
The Raman spectra of a single crystal of ordering F1-1 (P1) at 532 nm and 300 K, with resonance left out. Each panel's two letters are the Cartesian axes along which the incoming and the scattered light are polarised, and each has its own scale. Lines are drawn 6 cm⁻¹ wide.

## Ordering F1-12 (P1)

It stands for 22% of the polymorph at 300 K. Its modes are its own, so what follows isn't averaged with other orderings.

The modes are from r²SCAN+rVV10, and the response to a field from r²SCAN, in our DFT code.

A single crystal shows a mode's Raman tensor entry by entry. With the laser polarised along i and the analyser along j, a line's area goes as the square of the entry ij, summed over a degenerate mode's partners, times (ν₀ − ν)⁴ (n + 1)/ν, as in a powder. The tensors are those calculated for the Raman spectrum, in the Cartesian axes of the relaxed cell, and are printed in its log.

The largest area is that of the mode at 638 cm⁻¹ (A) in the geometry xx, where the squared entry is 20.2570 Å⁴/amu. With that as 100, at 532 nm and 300 K, the areas are:

| cm⁻¹ | Symmetry | xx | yy | zz | yz | xz | xy |
| --- | --- | --- | --- | --- | --- | --- | --- |
| 36.3 | A | 25.7 | 15.2 | 0.2 | 0.3 | 5.1 | 2.1 |
| 37.4 | A | 27.5 | 4.3 | 9.1 | 23.3 | 22.0 | 24.3 |
| 46.2 | A | 33.3 | 48.8 | 13.1 | 12.0 | 22.0 | 10.8 |
| 50.9 | A | 24.9 | 7.1 | 7.7 | 9.6 | 12.3 | 2.4 |
| 54.8 | A | 0.0 | 2.6 | 0.3 | 2.5 | 3.5 | 3.8 |
| 55.5 | A | 9.2 | 0.2 | 0.1 | 0.8 | 0.7 | 9.3 |
| 64.0 | A | 0.9 | 10.0 | 0.7 | 0.0 | 3.4 | 1.8 |
| 64.5 | A | 8.2 | 10.8 | 0.0 | 0.0 | 5.1 | 2.5 |
| 71.8 | A | 0.0 | 5.7 | 2.7 | 0.0 | 2.3 | 0.6 |
| 73.2 | A | 5.5 | 2.2 | 0.9 | 2.6 | 6.0 | 9.4 |
| 77.1 | A | 1.0 | 0.0 | 6.3 | 0.2 | 0.0 | 1.8 |
| 81.5 | A | 11.1 | 0.2 | 1.7 | 0.3 | 2.6 | 0.0 |
| 82.5 | A | 0.0 | 0.8 | 0.9 | 0.1 | 0.6 | 1.2 |
| 88.7 | A | 0.3 | 0.2 | 0.2 | 0.0 | 0.7 | 0.0 |
| 92.3 | A | 0.3 | 0.2 | 0.0 | 0.1 | 0.1 | 0.5 |
| 93.3 | A | 0.2 | 3.2 | 0.6 | 0.1 | 0.1 | 0.0 |
| 100.7 | A | 12.4 | 9.0 | 8.1 | 0.0 | 0.7 | 0.2 |
| 100.9 | A | 1.7 | 1.6 | 3.7 | 0.0 | 0.3 | 1.3 |
| 102.2 | A | 0.1 | 0.1 | 0.2 | 0.0 | 0.7 | 1.3 |
| 105.8 | A | 7.4 | 4.2 | 2.8 | 0.0 | 0.6 | 0.3 |
| 106.7 | A | 0.0 | 0.1 | 0.3 | 0.0 | 1.0 | 1.5 |
| 112.0 | A | 1.1 | 0.2 | 0.1 | 0.8 | 0.6 | 1.0 |
| 114.8 | A | 0.0 | 0.5 | 0.4 | 0.3 | 0.7 | 0.0 |
| 123.4 | A | 0.6 | 0.5 | 0.3 | 0.5 | 0.1 | 0.8 |
| 130.5 | A | 5.9 | 3.6 | 0.2 | 0.5 | 0.1 | 0.1 |
| 132.8 | A | 5.1 | 0.5 | 2.2 | 0.1 | 0.0 | 0.7 |
| 136.6 | A | 0.8 | 0.1 | 0.4 | 0.0 | 1.0 | 0.2 |
| 138.0 | A | 0.1 | 4.0 | 0.4 | 1.2 | 0.1 | 0.4 |
| 142.2 | A | 0.3 | 0.3 | 0.6 | 0.0 | 0.4 | 0.6 |
| 143.5 | A | 0.0 | 0.1 | 0.3 | 0.2 | 0.0 | 0.0 |
| 145.9 | A | 1.2 | 0.8 | 0.4 | 0.0 | 0.0 | 1.0 |
| 150.6 | A | 9.0 | 5.8 | 5.0 | 0.0 | 0.1 | 0.8 |
| 151.9 | A | 1.6 | 0.1 | 0.0 | 0.0 | 0.2 | 2.0 |
| 161.7 | A | 0.8 | 4.4 | 0.6 | 2.7 | 0.4 | 0.5 |
| 175.3 | A | 20.3 | 7.4 | 0.6 | 0.0 | 0.2 | 0.5 |
| 184.3 | A | 9.1 | 6.0 | 4.0 | 0.2 | 0.8 | 0.2 |
| 188.6 | A | 2.1 | 0.1 | 0.1 | 0.1 | 0.1 | 0.0 |
| 191.1 | A | 0.4 | 1.1 | 2.2 | 0.1 | 0.2 | 0.1 |
| 197.8 | A | 0.1 | 0.1 | 1.0 | 0.3 | 0.0 | 0.4 |
| 200.0 | A | 5.1 | 5.2 | 0.0 | 0.2 | 0.2 | 0.0 |
| 210.5 | A | 4.4 | 6.1 | 1.4 | 0.5 | 0.3 | 0.0 |
| 214.8 | A | 0.0 | 2.2 | 8.1 | 0.0 | 0.0 | 0.4 |
| 216.7 | A | 0.0 | 0.7 | 5.8 | 0.0 | 0.1 | 0.5 |
| 220.8 | A | 0.0 | 0.0 | 0.3 | 0.1 | 0.1 | 0.0 |
| 233.9 | A | 0.5 | 0.0 | 0.0 | 0.0 | 0.2 | 0.0 |
| 235.5 | A | 0.1 | 0.1 | 0.1 | 0.2 | 0.1 | 0.0 |
| 244.2 | A | 0.0 | 0.1 | 2.7 | 0.2 | 0.6 | 0.2 |
| 247.5 | A | 0.3 | 0.2 | 0.0 | 0.2 | 0.0 | 1.1 |
| 250.6 | A | 0.2 | 1.0 | 1.5 | 0.0 | 0.3 | 0.4 |
| 259.7 | A | 0.0 | 2.5 | 4.3 | 0.1 | 0.0 | 0.3 |
| 264.4 | A | 1.3 | 0.1 | 0.3 | 0.0 | 0.5 | 0.3 |
| 275.2 | A | 0.1 | 1.4 | 1.7 | 0.2 | 0.7 | 0.9 |
| 281.0 | A | 1.3 | 0.0 | 0.1 | 0.7 | 0.0 | 0.1 |
| 284.3 | A | 2.2 | 1.7 | 1.6 | 1.4 | 0.4 | 0.9 |
| 286.8 | A | 0.6 | 0.6 | 0.7 | 0.3 | 0.0 | 0.2 |
| 294.7 | A | 1.1 | 1.3 | 1.1 | 0.2 | 0.1 | 1.5 |
| 297.3 | A | 0.0 | 0.4 | 0.0 | 0.4 | 0.3 | 0.1 |
| 299.2 | A | 1.5 | 0.0 | 2.3 | 0.6 | 0.4 | 1.7 |
| 305.5 | A | 11.9 | 2.8 | 1.6 | 9.5 | 0.5 | 7.9 |
| 309.2 | A | 0.0 | 0.0 | 0.5 | 0.1 | 0.6 | 0.2 |
| 314.0 | A | 5.8 | 0.0 | 0.1 | 1.1 | 0.8 | 0.0 |
| 316.2 | A | 0.3 | 1.6 | 0.1 | 2.2 | 0.2 | 2.9 |
| 319.8 | A | 18.5 | 0.3 | 0.9 | 1.8 | 0.0 | 0.6 |
| 324.6 | A | 2.9 | 0.5 | 0.6 | 1.2 | 0.1 | 0.0 |
| 326.7 | A | 1.4 | 0.3 | 0.5 | 0.2 | 0.0 | 0.5 |
| 335.5 | A | 0.8 | 2.3 | 0.1 | 1.0 | 1.4 | 3.9 |
| 341.4 | A | 0.2 | 0.8 | 0.1 | 0.4 | 0.1 | 0.2 |
| 344.9 | A | 1.5 | 0.9 | 3.2 | 0.3 | 0.0 | 0.7 |
| 345.8 | A | 0.0 | 0.0 | 0.0 | 0.2 | 0.3 | 0.6 |
| 350.8 | A | 0.8 | 4.4 | 0.3 | 0.0 | 0.2 | 0.1 |
| 355.0 | A | 0.1 | 2.2 | 0.2 | 0.9 | 0.1 | 0.0 |
| 362.3 | A | 0.3 | 0.0 | 2.3 | 0.1 | 0.0 | 0.0 |
| 366.0 | A | 0.0 | 0.1 | 0.7 | 0.0 | 0.0 | 1.2 |
| 369.6 | A | 1.3 | 4.7 | 2.1 | 0.0 | 0.1 | 0.8 |
| 374.6 | A | 0.6 | 0.3 | 0.0 | 0.4 | 0.4 | 0.8 |
| 383.2 | A | 6.1 | 7.5 | 8.3 | 0.0 | 0.1 | 0.0 |
| 400.9 | A | 0.0 | 0.0 | 0.7 | 0.1 | 0.1 | 0.1 |
| 408.2 | A | 0.6 | 0.2 | 0.4 | 0.7 | 0.1 | 0.1 |
| 410.9 | A | 0.5 | 2.3 | 0.9 | 0.0 | 0.0 | 0.0 |
| 416.2 | A | 1.6 | 1.5 | 1.1 | 0.1 | 1.1 | 0.2 |
| 422.3 | A | 0.0 | 0.0 | 0.0 | 0.0 | 0.8 | 0.4 |
| 427.0 | A | 0.0 | 0.9 | 2.3 | 0.1 | 0.0 | 0.3 |
| 432.4 | A | 1.3 | 1.9 | 1.3 | 0.0 | 0.4 | 0.1 |
| 438.9 | A | 0.1 | 0.0 | 0.1 | 0.1 | 0.0 | 0.3 |
| 444.5 | A | 0.6 | 0.7 | 0.0 | 0.0 | 0.3 | 0.1 |
| 456.7 | A | 0.2 | 0.7 | 0.1 | 0.1 | 0.4 | 0.2 |
| 457.4 | A | 0.0 | 0.1 | 0.2 | 0.0 | 0.2 | 0.2 |
| 461.2 | A | 0.4 | 2.8 | 0.0 | 0.0 | 0.1 | 0.0 |
| 462.9 | A | 0.1 | 0.8 | 0.2 | 0.0 | 0.1 | 0.2 |
| 472.0 | A | 1.6 | 0.1 | 0.4 | 0.1 | 0.1 | 0.7 |
| 477.1 | A | 2.3 | 0.1 | 0.0 | 0.1 | 0.0 | 0.0 |
| 481.3 | A | 0.1 | 0.1 | 0.1 | 0.1 | 0.2 | 0.0 |
| 486.9 | A | 0.0 | 0.2 | 0.5 | 0.3 | 0.3 | 0.0 |
| 494.4 | A | 1.3 | 0.1 | 0.3 | 0.0 | 0.0 | 0.1 |
| 496.4 | A | 0.7 | 2.7 | 1.3 | 0.1 | 0.0 | 0.3 |
| 503.9 | A | 0.0 | 0.2 | 1.3 | 0.0 | 0.0 | 0.3 |
| 508.3 | A | 0.2 | 3.2 | 1.7 | 0.3 | 0.0 | 0.2 |
| 514.0 | A | 7.0 | 0.1 | 0.0 | 1.6 | 0.0 | 2.1 |
| 516.7 | A | 2.0 | 0.5 | 0.0 | 0.0 | 0.0 | 0.0 |
| 522.2 | A | 0.5 | 0.1 | 0.2 | 0.1 | 0.0 | 0.3 |
| 528.8 | A | 1.7 | 0.0 | 0.0 | 0.2 | 0.1 | 0.7 |
| 535.8 | A | 0.8 | 0.5 | 0.9 | 1.5 | 1.0 | 0.5 |
| 537.5 | A | 0.3 | 2.0 | 1.3 | 0.1 | 0.0 | 0.3 |
| 546.6 | A | 2.8 | 1.3 | 2.5 | 2.4 | 0.1 | 0.6 |
| 549.9 | A | 0.5 | 0.7 | 0.6 | 0.1 | 0.6 | 0.1 |
| 557.4 | A | 1.0 | 0.0 | 0.6 | 0.7 | 0.0 | 0.3 |
| 564.7 | A | 5.1 | 5.6 | 2.8 | 1.1 | 0.2 | 0.2 |
| 569.7 | A | 1.8 | 0.3 | 0.2 | 0.5 | 0.0 | 0.0 |
| 573.1 | A | 6.2 | 4.1 | 0.0 | 0.1 | 0.9 | 0.1 |
| 582.5 | A | 0.8 | 2.8 | 1.8 | 0.1 | 0.0 | 0.1 |
| 587.1 | A | 5.8 | 2.3 | 0.3 | 0.9 | 0.4 | 0.2 |
| 589.1 | A | 6.2 | 5.1 | 7.9 | 0.1 | 0.4 | 0.2 |
| 592.5 | A | 0.3 | 7.1 | 7.7 | 0.1 | 0.4 | 0.1 |
| 597.8 | A | 21.5 | 1.6 | 8.7 | 0.1 | 0.1 | 1.7 |
| 600.5 | A | 31.1 | 43.6 | 25.9 | 0.0 | 0.3 | 0.1 |
| 602.6 | A | 7.4 | 9.9 | 10.1 | 0.0 | 0.0 | 0.4 |
| 605.2 | A | 11.1 | 16.8 | 14.1 | 0.0 | 0.2 | 0.1 |
| 608.8 | A | 2.9 | 14.9 | 9.4 | 1.5 | 0.1 | 1.4 |
| 616.4 | A | 31.8 | 27.0 | 29.3 | 0.0 | 0.0 | 0.0 |
| 618.3 | A | 10.7 | 11.1 | 11.4 | 0.1 | 0.1 | 0.1 |
| 625.1 | A | 6.7 | 5.3 | 12.3 | 0.0 | 0.0 | 0.0 |
| 628.9 | A | 4.1 | 8.1 | 7.5 | 0.4 | 0.9 | 0.6 |
| 637.8 | A | 100.0 | 94.8 | 76.2 | 0.0 | 0.7 | 0.0 |
| 694.3 | A | 3.1 | 1.2 | 1.5 | 0.3 | 0.0 | 0.0 |
| 716.7 | A | 0.4 | 0.8 | 0.5 | 0.4 | 0.3 | 0.0 |
| 726.7 | A | 0.2 | 0.1 | 0.2 | 0.2 | 0.1 | 0.0 |
| 748.1 | A | 0.2 | 0.1 | 0.1 | 0.0 | 0.0 | 0.1 |
| 756.8 | A | 1.9 | 0.5 | 0.0 | 0.1 | 0.0 | 0.5 |
| 764.0 | A | 0.1 | 1.2 | 0.6 | 0.1 | 0.1 | 0.0 |
| 788.3 | A | 0.6 | 0.2 | 0.0 | 0.3 | 0.0 | 0.0 |
| 794.9 | A | 0.4 | 0.2 | 0.7 | 1.4 | 0.3 | 1.3 |
| 851.3 | A | 1.1 | 1.0 | 0.0 | 0.1 | 0.1 | 0.0 |

The polar modes' values are for transverse waves, and a geometry that makes a longitudinal or an oblique wave would shift them.

The Raman tensors are static ones, which hold for a laser well below the crystal's electronic transitions. On its k-mesh, r²SCAN+rVV10 gives 1.65 eV for both the gap and the smallest direct gap. The r²SCAN run for the field gives a gap of 1.68 eV on its own mesh. The laser's 2.33 eV is above every gap calculated here, so the crystal is likely to absorb the light and scatter it resonantly.

These gaps are only a guide to where absorption starts, since semilocal functionals tend to make gaps too small, a k-mesh can miss the band edges, and excitons are left out. The modes' frequencies and symmetries don't depend on the laser, but the strengths are those of scattering far from resonance, and a spectrum measured with this laser may have different ones.

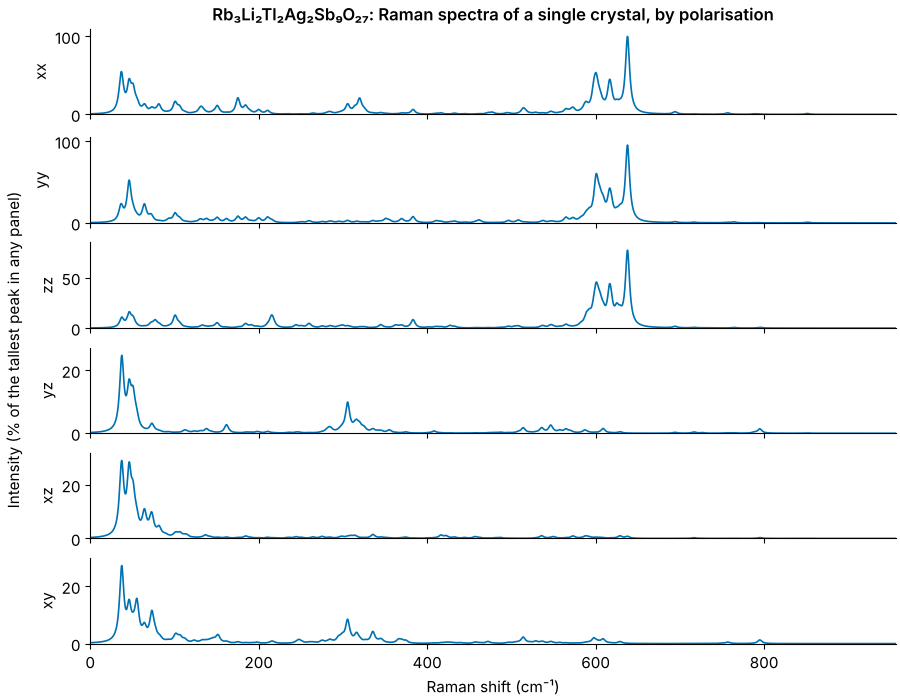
The Raman spectra of a single crystal of ordering F1-12 (P1) at 532 nm and 300 K, with resonance left out. Each panel's two letters are the Cartesian axes along which the incoming and the scattered light are polarised, and each has its own scale. Lines are drawn 6 cm⁻¹ wide.
